# The orderings of TaTlRuO5 on framework F2

The nominal charges in TaTlRuO5 are Ta +5, Tl +1, Ru +4 and O -2. This lists ways in which its elements can be arranged on one framework, each relaxed, atoms and cell together. These energies come from a learned interatomic potential, not from DFT, and are for static structures at zero pressure.

Framework F2 was taken from state S22. In its cell of 32 atoms, Ru and Ta share sites, which gives 70 arrangements. With the shared sites taken as alike it has space group P-1, and 2 symmetry operations map the cell on itself. Symmetry leaves 38 distinct ones, and all were relaxed. In 1 the atoms left the framework as they relaxed.

The mean cell, in Å and degrees: a 7.520, b 7.489, c 9.705, α 83.8, β 80.7, γ 60.8
Its other atoms, in fractional coordinates:
Tl 0.367 0.606 0.553
Tl 0.595 0.385 0.257
Tl 0.941 0.026 0.658
Tl 0.705 0.269 0.952
O 0.339 0.417 0.806
O 0.597 0.991 0.836
O 0.901 0.574 0.858
O 0.196 0.155 0.894
O 0.473 0.718 0.920
O 0.079 0.675 0.054
O 0.349 0.242 0.083
O 0.646 0.827 0.114
O 0.950 0.410 0.140
O 0.213 0.976 0.172
O 0.821 0.938 0.306
O 0.098 0.499 0.332
O 0.392 0.081 0.365
O 0.699 0.661 0.389
O 0.957 0.234 0.419
O 0.582 0.173 0.561
O 0.847 0.750 0.583
O 0.149 0.325 0.612
O 0.444 0.901 0.640
O 0.714 0.477 0.664
The shared sites:
1 0.670 0.716 0.763
2 0.371 0.175 0.717
3 0.415 0.959 0.018
4 0.126 0.441 0.960
5 0.169 0.216 0.262
6 0.875 0.697 0.210
7 0.929 0.470 0.510
8 0.618 0.942 0.461

Each line gives the elements on the shared sites in that order, the space group before relaxing if it isn't P1, the number of arrangements that symmetry makes the same as this one, the relaxed volume in Å³/atom, and the energy in meV per atom above the lowest state of TaTlRuO5 that the search found. 

Ru Ta Ru Ru Ru Ta Ta Ta, ×2, 15.63, +41.4
Ta Ta Ru Ru Ta Ru Ta Ru, ×2, 15.48, +42.0, left the framework
Ta Ta Ru Ru Ta Ta Ru Ru, ×2, 14.88, +70.2
Ru Ta Ta Ru Ta Ta Ru Ru, ×2, 14.68, +32.3
Ta Ru Ru Ta Ru Ta Ta Ru, ×2, 14.71, +46.0
Ru Ta Ru Ta Ru Ta Ru Ta, ×2, 14.78, +71.7
Ta Ta Ru Ta Ta Ru Ru Ru, ×2, 14.48, +29.3
Ru Ru Ru Ta Ta Ta Ru Ta, ×2, 14.44, +28.0
Ru Ta Ru Ta Ru Ta Ta Ru, ×2, 14.82, +51.4
Ta Ru Ru Ta Ru Ta Ru Ta, ×2, 14.67, +44.2
Ta Ta Ta Ta Ru Ru Ru Ru, ×2, 14.59, +32.9
Ru Ru Ru Ta Ta Ta Ta Ru, ×2, 14.64, +37.8
Ta Ta Ta Ru Ru Ta Ru Ru, ×2, 14.79, +38.2
Ta Ru Ru Ru Ru Ta Ta Ta, ×2, 14.62, +44.1
Ta Ta Ru Ru Ta Ru Ru Ta, ×2, 14.68, +28.9
Ta Ru Ta Ru Ta Ta Ru Ru, ×2, 14.65, +35.4
Ta Ru Ru Ta Ta Ta Ru Ru, ×2, 14.38, +42.0
Ta Ta Ru Ta Ru Ru Ta Ru, ×2, 14.49, +13.1
Ru Ru Ta Ta Ta Ta Ru Ru, P-1, ×1, 14.51, +23.7
Ta Ru Ru Ta Ta Ru Ta Ru, ×2, 14.52, +22.9
Ru Ta Ta Ta Ru Ta Ru Ru, ×2, 14.59, +32.8
Ru Ru Ru Ta Ru Ta Ta Ta, ×2, 14.67, +51.8
Ta Ta Ru Ta Ru Ta Ru Ru, ×2, 14.68, +41.9
Ru Ta Ru Ru Ta Ta Ru Ta, ×2, 14.58, +40.6
Ta Ru Ru Ru Ta Ta Ta Ru, ×2, 14.69, +64.8
Ta Ru Ta Ru Ru Ta Ru Ta, P-1, ×1, 14.73, +39.0
Ta Ta Ru Ru Ru Ta Ta Ru, ×2, 15.04, +57.9
Ru Ta Ta Ru Ru Ta Ta Ru, P-1, ×1, 14.73, +25.4
Ta Ru Ru Ru Ta Ta Ru Ta, ×2, 14.60, +35.9
Ta Ta Ru Ru Ru Ru Ta Ta, P-1, ×1, 15.31, +71.1
Ru Ta Ru Ru Ta Ta Ta Ru, ×2, 14.83, +54.1
Ta Ta Ru Ru Ru Ta Ru Ta, ×2, 15.21, +57.3
Ta Ru Ta Ru Ru Ta Ta Ru, ×2, 14.45, +34.7
Ta Ta Ru Ta Ru Ru Ru Ta, ×2, 14.60, +19.2
Ru Ta Ru Ta Ta Ta Ru Ru, ×2, 14.64, +54.4
Ru Ta Ru Ta Ta Ru Ta Ru, P-1, ×1, 14.89, +59.9
Ta Ru Ta Ta Ru Ta Ru Ru, ×2, 14.51, +13.1
Ta Ru Ru Ta Ta Ru Ru Ta, P-1, ×1, 14.50, 0.0

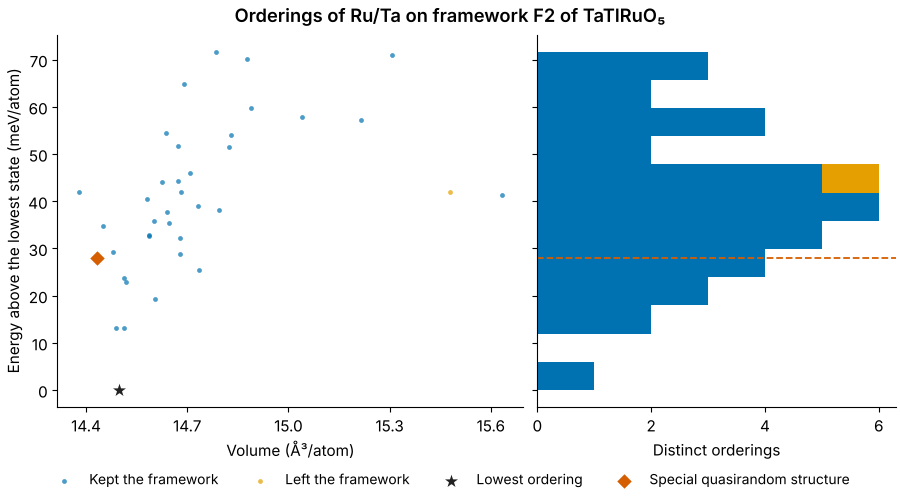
The 38 distinct orderings of Ru/Ta in the 32-atom cell of framework F2 lie from 0.0 to +71.7 meV/atom once relaxed. The special quasirandom structure lies at +28.0. The mean over all arrangements is +40.6. In 1 the atoms left the framework.
